# The orderings of MgGa2Ge20 on framework F2

MgGa2Ge20 is treated as an alloy, with no charges. This lists ways in which its elements can be arranged on one framework, each relaxed, atoms and cell together. These energies come from a learned interatomic potential, not from DFT, and are for static structures at zero pressure.

Framework F2 was taken from state S5. In its cell of 46 atoms, Ga and Ge share sites, which gives 135751 arrangements. With the shared sites taken as alike it has space group R3m, and 6 symmetry operations map the cell on itself. 972 distinct ones were relaxed. A lattice cluster expansion proposed most of them, by importance sampling, but every energy is the potential's own. In 374 the atoms left the framework as they relaxed.

The mean cell, in Å and degrees: a 3.992, b 3.994, c 75.311, α 88.4, β 89.9, γ 60.0
Its other atoms, in fractional coordinates:
Mg 0.877 0.549 0.360
Mg 0.403 0.517 0.860
The shared sites:
1 0.785 0.738 0.028
2 0.816 0.678 0.116
3 0.508 0.291 0.193
4 0.857 0.586 0.248
5 0.214 0.857 0.337
6 0.584 0.175 0.427
7 0.239 0.873 0.382
8 0.537 0.222 0.292
9 0.187 0.928 0.237
10 0.543 0.200 0.324
11 0.867 0.563 0.281
12 0.576 0.198 0.395
13 0.930 0.478 0.471
14 0.921 0.501 0.438
15 0.448 0.412 0.017
16 0.828 0.655 0.149
17 0.267 0.804 0.482
18 0.146 0.019 0.105
19 0.134 0.042 0.072
20 0.797 0.716 0.061
21 0.178 0.950 0.204
22 0.498 0.313 0.160
23 0.613 0.108 0.526
24 0.639 0.046 0.615
25 0.329 0.661 0.691
26 0.680 0.958 0.746
27 0.375 0.574 0.822
28 0.754 0.805 0.930
29 0.072 0.168 0.884
30 0.363 0.594 0.790
31 0.010 0.299 0.735
32 0.046 0.232 0.835
33 0.693 0.935 0.779
34 0.743 0.825 0.897
35 0.100 0.109 0.973
36 0.091 0.131 0.941
37 0.276 0.782 0.515
38 0.649 0.024 0.647
39 0.437 0.435 0.984
40 0.969 0.388 0.603
41 0.960 0.410 0.570
42 0.623 0.085 0.559
43 0.999 0.320 0.703
44 0.319 0.683 0.659

Each line gives the elements on the shared sites in that order, the space group before relaxing if it isn't P1, the number of arrangements that symmetry makes the same as this one, the relaxed volume in Å³/atom, and the energy in meV per atom above the lowest state of MgGa2Ge20 that the search found. These are the 100 lowest of the 972, in no order.

Ge Ge Ge Ge Ge Ga Ge Ge Ge Ga Ge Ga Ge Ge Ge Ge Ge Ge Ge Ge Ge Ge Ge Ge Ge Ge Ge Ge Ge Ge Ge Ge Ge Ga Ge Ge Ge Ge Ge Ge Ge Ge Ge Ge, R3m, ×1, 22.36, +19.1
Ge Ga Ge Ge Ge Ge Ge Ge Ge Ga Ge Ga Ge Ge Ge Ge Ge Ge Ge Ge Ge Ge Ge Ge Ge Ge Ge Ge Ge Ge Ge Ge Ge Ga Ge Ge Ge Ge Ge Ge Ge Ge Ge Ge, R3m, ×1, 22.35, +20.1
Ge Ge Ge Ge Ga Ge Ge Ge Ge Ga Ge Ge Ge Ge Ge Ge Ge Ge Ge Ge Ge Ge Ge Ge Ge Ge Ge Ge Ge Ge Ge Ga Ge Ga Ge Ge Ge Ge Ge Ge Ge Ge Ge Ge, R3m, ×1, 22.32, +16.4
Ge Ge Ge Ge Ge Ge Ge Ge Ge Ga Ge Ge Ge Ge Ge Ge Ge Ge Ge Ge Ge Ge Ge Ge Ge Ge Ge Ge Ga Ge Ge Ga Ge Ga Ge Ge Ge Ge Ge Ge Ge Ge Ge Ge, R3m, ×1, 22.36, +19.1
Ge Ge Ge Ge Ge Ga Ge Ge Ge Ge Ge Ga Ge Ge Ge Ge Ge Ge Ge Ge Ge Ge Ge Ge Ge Ge Ge Ge Ge Ge Ge Ga Ge Ga Ge Ge Ge Ge Ge Ge Ge Ge Ge Ge, R3m, ×1, 22.50, +19.3, left the framework
Ge Ge Ge Ge Ge Ge Ge Ge Ge Ga Ge Ge Ge Ge Ge Ge Ge Ge Ge Ge Ge Ge Ge Ge Ge Ge Ge Ge Ge Ga Ge Ga Ge Ga Ge Ge Ge Ge Ge Ge Ge Ge Ge Ge, R3m, ×1, 22.40, +17.0
Ge Ge Ge Ge Ga Ge Ge Ge Ge Ga Ge Ga Ge Ge Ga Ge Ge Ge Ge Ge Ge Ge Ge Ge Ge Ge Ge Ge Ge Ge Ge Ge Ge Ge Ge Ge Ge Ge Ge Ge Ge Ge Ge Ge, R3m, ×1, 22.45, +21.7
Ge Ge Ge Ge Ge Ge Ga Ge Ge Ga Ge Ga Ge Ge Ge Ge Ge Ge Ge Ge Ge Ge Ge Ge Ge Ge Ge Ge Ge Ge Ge Ge Ge Ge Ge Ge Ge Ge Ge Ge Ge Ge Ga Ge, R3m, ×1, 22.45, +21.7
Ge Ge Ge Ge Ge Ge Ge Ge Ge Ga Ge Ge Ge Ge Ge Ge Ge Ge Ge Ge Ge Ge Ge Ge Ge Ge Ga Ge Ga Ge Ge Ga Ge Ge Ge Ge Ge Ge Ge Ge Ge Ge Ge Ge, R3m, ×1, 22.36, +20.1
Ge Ga Ge Ge Ge Ge Ge Ge Ge Ga Ge Ga Ge Ge Ge Ge Ge Ge Ge Ge Ge Ge Ge Ge Ge Ge Ga Ge Ge Ge Ge Ge Ge Ge Ge Ge Ge Ge Ge Ge Ge Ge Ge Ge, R3m, ×1, 22.59, +20.4, left the framework
Ge Ge Ge Ge Ge Ge Ge Ge Ge Ga Ge Ga Ge Ge Ge Ge Ge Ga Ge Ge Ge Ge Ge Ge Ge Ge Ge Ge Ge Ge Ge Ge Ge Ga Ge Ge Ge Ge Ge Ge Ge Ge Ge Ge, R3m, ×1, 22.36, +20.0
Ge Ge Ge Ge Ge Ge Ge Ge Ge Ga Ge Ga Ge Ge Ge Ge Ge Ge Ge Ge Ge Ge Ge Ge Ge Ge Ge Ge Ge Ga Ge Ge Ge Ge Ge Ga Ge Ge Ge Ge Ge Ge Ge Ge, R3m, ×1, 22.41, +21.6
Ge Ge Ge Ge Ge Ge Ge Ge Ge Ga Ge Ga Ge Ge Ge Ga Ge Ge Ge Ge Ge Ge Ge Ge Ge Ge Ge Ge Ge Ge Ge Ge Ge Ga Ge Ge Ge Ge Ge Ge Ge Ge Ge Ge, R3m, ×1, 22.36, +20.4
Ge Ge Ge Ge Ge Ga Ge Ge Ge Ga Ge Ga Ge Ge Ge Ge Ge Ge Ge Ge Ge Ge Ge Ge Ge Ge Ga Ge Ge Ge Ge Ge Ge Ge Ge Ge Ge Ge Ge Ge Ge Ge Ge Ge, R3m, ×1, 22.60, +19.3
Ge Ge Ge Ge Ge Ge Ga Ge Ge Ga Ge Ge Ge Ge Ge Ge Ge Ge Ge Ge Ge Ge Ge Ge Ge Ge Ge Ge Ge Ge Ge Ga Ge Ga Ge Ge Ge Ge Ge Ge Ge Ge Ge Ge, R3m, ×1, 22.28, +5.4
Ge Ge Ge Ge Ge Ge Ge Ge Ge Ge Ge Ge Ge Ge Ge Ge Ge Ge Ge Ge Ge Ge Ge Ge Ge Ge Ga Ge Ga Ge Ge Ga Ge Ga Ge Ge Ge Ge Ge Ge Ge Ge Ge Ge, R3m, ×1, 22.49, +21.6
Ge Ge Ge Ge Ga Ge Ge Ge Ge Ga Ge Ga Ge Ge Ge Ge Ge Ge Ge Ge Ge Ge Ge Ge Ge Ge Ge Ge Ge Ge Ge Ge Ge Ge Ge Ga Ge Ge Ge Ge Ge Ge Ge Ge, R3m, ×1, 22.35, +20.5
Ge Ge Ge Ge Ge Ge Ga Ge Ge Ga Ge Ga Ge Ge Ga Ge Ge Ge Ge Ge Ge Ge Ge Ge Ge Ge Ge Ge Ge Ge Ge Ge Ge Ge Ge Ge Ge Ge Ge Ge Ge Ge Ge Ge, R3m, ×1, 22.45, +21.7
Ge Ge Ge Ge Ge Ge Ge Ge Ge Ga Ge Ge Ge Ge Ge Ge Ge Ge Ge Ge Ge Ge Ge Ge Ge Ge Ge Ge Ge Ge Ge Ga Ga Ga Ge Ge Ge Ge Ge Ge Ge Ge Ge Ge, R3m, ×1, 22.40, +19.2
Ge Ge Ge Ge Ge Ge Ge Ge Ge Ga Ge Ge Ge Ge Ge Ge Ge Ge Ge Ge Ge Ge Ge Ge Ge Ge Ge Ge Ge Ge Ga Ga Ge Ga Ge Ge Ge Ge Ge Ge Ge Ge Ge Ge, R3m, ×1, 22.41, +21.5
Ge Ge Ge Ge Ge Ge Ge Ge Ge Ga Ge Ga Ge Ge Ge Ge Ge Ge Ge Ge Ge Ge Ge Ge Ge Ge Ge Ge Ge Ge Ge Ge Ge Ga Ge Ge Ge Ge Ge Ge Ge Ge Ge Ga, R3m, ×1, 22.35, +20.3
Ge Ge Ge Ge Ge Ge Ge Ge Ge Ga Ge Ge Ge Ge Ge Ge Ge Ge Ge Ge Ge Ge Ge Ge Ge Ge Ga Ge Ga Ge Ge Ge Ge Ga Ge Ge Ge Ge Ge Ge Ge Ge Ge Ge, R3m, ×1, 22.36, +15.2
Ge Ge Ge Ge Ga Ge Ge Ge Ge Ga Ge Ga Ge Ge Ge Ge Ge Ge Ge Ge Ge Ge Ge Ge Ge Ge Ge Ge Ge Ge Ge Ge Ge Ge Ge Ge Ge Ge Ge Ge Ge Ge Ga Ge, R3m, ×1, 22.45, +21.7
Ge Ge Ge Ge Ge Ge Ge Ge Ge Ga Ge Ga Ge Ga Ge Ge Ge Ge Ge Ge Ge Ge Ge Ge Ge Ge Ge Ge Ge Ge Ge Ge Ge Ga Ge Ge Ge Ge Ge Ge Ge Ge Ge Ge, R3m, ×1, 22.36, +19.4
Ge Ge Ge Ge Ga Ge Ge Ge Ge Ga Ge Ga Ge Ge Ge Ge Ge Ga Ge Ge Ge Ge Ge Ge Ge Ge Ge Ge Ge Ge Ge Ge Ge Ge Ge Ge Ge Ge Ge Ge Ge Ge Ge Ge, R3m, ×1, 22.45, +21.7
Ge Ge Ge Ge Ge Ge Ge Ge Ge Ga Ge Ga Ge Ge Ge Ge Ge Ge Ge Ge Ge Ge Ge Ge Ge Ge Ge Ge Ge Ge Ge Ge Ge Ga Ge Ge Ge Ge Ge Ge Ge Ga Ge Ge, R3m, ×1, 22.36, +20.0
Ge Ge Ge Ge Ga Ge Ga Ge Ge Ge Ge Ge Ge Ge Ge Ge Ge Ge Ge Ge Ge Ge Ge Ge Ge Ge Ge Ge Ge Ge Ge Ga Ge Ga Ge Ge Ge Ge Ge Ge Ge Ge Ge Ge, R3m, ×1, 22.27, +9.9
Ge Ge Ge Ge Ge Ge Ge Ge Ge Ga Ge Ge Ge Ge Ge Ge Ge Ge Ge Ge Ge Ge Ge Ge Ge Ge Ga Ge Ge Ge Ge Ga Ge Ga Ge Ge Ge Ge Ge Ge Ge Ge Ge Ge, R3m, ×1, 22.37, +14.7
Ge Ge Ge Ge Ga Ge Ge Ge Ge Ga Ge Ge Ge Ge Ge Ge Ge Ge Ge Ge Ge Ge Ge Ge Ge Ge Ga Ge Ga Ge Ge Ge Ge Ge Ge Ge Ge Ge Ge Ge Ge Ge Ge Ge, R3m, ×1, 22.30, +19.2
Ge Ge Ge Ge Ge Ge Ge Ge Ge Ga Ge Ga Ge Ge Ge Ge Ge Ge Ge Ge Ge Ge Ge Ge Ge Ge Ge Ge Ge Ge Ge Ge Ge Ga Ge Ge Ge Ge Ge Ge Ge Ge Ga Ge, R3m, ×1, 22.36, +20.2
Ge Ge Ge Ge Ge Ge Ga Ge Ge Ga Ge Ge Ge Ge Ge Ge Ge Ge Ge Ge Ge Ge Ge Ge Ge Ge Ge Ge Ge Ge Ge Ge Ge Ga Ge Ge Ge Ga Ge Ge Ge Ge Ge Ge, R3m, ×1, 22.35, +21.5
Ge Ge Ge Ge Ge Ge Ge Ge Ge Ga Ge Ga Ge Ge Ga Ge Ge Ge Ge Ge Ge Ge Ge Ge Ge Ge Ga Ge Ge Ge Ge Ge Ge Ge Ge Ge Ge Ge Ge Ge Ge Ge Ge Ge, R3m, ×1, 22.39, +20.2
Ge Ge Ge Ge Ge Ge Ge Ge Ge Ga Ge Ga Ge Ge Ge Ge Ge Ge Ge Ge Ge Ge Ge Ge Ge Ge Ge Ge Ge Ge Ge Ge Ge Ga Ge Ga Ge Ge Ge Ge Ge Ge Ge Ge, R3m, ×1, 22.36, +21.3
Ge Ge Ge Ge Ge Ge Ge Ge Ge Ga Ge Ga Ge Ge Ge Ge Ge Ge Ge Ge Ge Ge Ga Ge Ge Ge Ge Ge Ge Ge Ge Ge Ge Ga Ge Ge Ge Ge Ge Ge Ge Ge Ge Ge, R3m, ×1, 22.36, +20.3
Ge Ge Ge Ge Ga Ge Ga Ge Ge Ga Ge Ge Ge Ge Ge Ge Ge Ge Ge Ge Ge Ge Ge Ge Ge Ge Ge Ge Ge Ge Ge Ge Ge Ga Ge Ge Ge Ge Ge Ge Ge Ge Ge Ge, R3m, ×1, 22.32, +18.7
Ga Ge Ge Ge Ge Ge Ge Ge Ge Ga Ge Ga Ge Ge Ge Ge Ge Ge Ge Ge Ge Ge Ge Ge Ge Ge Ge Ge Ge Ge Ge Ge Ge Ga Ge Ge Ge Ge Ge Ge Ge Ge Ge Ge, R3m, ×1, 22.36, +20.6
Ge Ge Ge Ge Ge Ge Ge Ge Ge Ga Ge Ga Ge Ge Ge Ge Ga Ge Ge Ge Ge Ge Ge Ge Ge Ge Ga Ge Ge Ge Ge Ge Ge Ge Ge Ge Ge Ge Ge Ge Ge Ge Ge Ge, R3m, ×1, 22.59, +20.5
Ge Ge Ge Ge Ge Ge Ge Ge Ge Ga Ga Ga Ge Ge Ge Ge Ge Ge Ge Ge Ge Ge Ge Ge Ge Ge Ge Ge Ge Ge Ge Ge Ge Ga Ge Ge Ge Ge Ge Ge Ge Ge Ge Ge, R3m, ×1, 22.36, +19.4
Ge Ge Ge Ge Ge Ge Ga Ge Ge Ga Ge Ge Ge Ge Ge Ge Ge Ge Ge Ge Ge Ge Ge Ge Ge Ge Ga Ge Ga Ge Ge Ge Ge Ge Ge Ge Ge Ge Ge Ge Ge Ge Ge Ge, R3m, ×1, 22.26, +8.3
Ge Ge Ge Ge Ge Ge Ge Ge Ge Ga Ge Ga Ge Ge Ga Ge Ge Ge Ge Ge Ge Ge Ge Ge Ge Ge Ge Ge Ge Ge Ge Ge Ge Ga Ge Ge Ge Ge Ge Ge Ge Ge Ge Ge, R3m, ×1, 22.36, +20.6
Ge Ge Ge Ge Ge Ge Ge Ge Ge Ga Ge Ge Ge Ge Ge Ge Ge Ge Ge Ge Ge Ge Ge Ge Ge Ge Ga Ga Ga Ge Ge Ge Ge Ge Ge Ge Ge Ge Ge Ge Ge Ge Ge Ge, R3m, ×1, 22.38, +19.5
Ge Ge Ge Ge Ge Ge Ge Ge Ge Ga Ge Ga Ge Ge Ge Ge Ge Ge Ge Ge Ge Ge Ge Ge Ge Ge Ga Ge Ge Ge Ge Ge Ge Ge Ge Ge Ge Ge Ge Ge Ge Ge Ga Ge, R3m, ×1, 22.59, +20.7, left the framework
Ge Ge Ge Ge Ge Ge Ge Ge Ge Ga Ge Ga Ge Ge Ge Ge Ge Ge Ge Ge Ge Ge Ge Ge Ge Ge Ge Ge Ge Ge Ge Ge Ge Ga Ge Ge Ge Ge Ga Ge Ge Ge Ge Ge, R3m, ×1, 22.36, +20.8
Ge Ge Ge Ge Ga Ge Ga Ge Ge Ge Ge Ga Ge Ge Ge Ge Ge Ge Ge Ge Ge Ge Ge Ge Ge Ge Ga Ge Ge Ge Ge Ge Ge Ge Ge Ge Ge Ge Ge Ge Ge Ge Ge Ge, R3m, ×1, 22.55, +18.9, left the framework
Ge Ge Ge Ge Ga Ge Ge Ge Ge Ga Ge Ga Ge Ge Ge Ge Ge Ge Ge Ge Ge Ge Ge Ge Ge Ge Ge Ge Ga Ge Ge Ge Ge Ge Ge Ge Ge Ge Ge Ge Ge Ge Ge Ge, R3m, ×1, 22.31, +19.1
Ge Ge Ge Ge Ge Ge Ge Ge Ge Ga Ge Ga Ge Ge Ge Ge Ge Ge Ge Ge Ge Ge Ge Ge Ge Ge Ga Ge Ge Ge Ge Ge Ge Ge Ga Ge Ge Ge Ge Ge Ge Ge Ge Ge, R3m, ×1, 22.38, +19.1
Ge Ge Ge Ga Ge Ge Ge Ge Ge Ga Ge Ga Ge Ge Ge Ge Ge Ge Ge Ge Ge Ge Ge Ge Ge Ge Ga Ge Ge Ge Ge Ge Ge Ge Ge Ge Ge Ge Ge Ge Ge Ge Ge Ge, R3m, ×1, 22.59, +20.0, left the framework
Ge Ge Ge Ge Ge Ge Ge Ge Ge Ge Ge Ga Ge Ge Ge Ge Ge Ge Ge Ge Ge Ge Ge Ge Ge Ga Ge Ge Ge Ge Ge Ga Ge Ga Ge Ge Ge Ge Ge Ge Ge Ge Ge Ge, R3m, ×1, 22.40, +20.9
Ge Ge Ge Ge Ge Ge Ge Ge Ge Ga Ge Ga Ga Ge Ge Ge Ge Ge Ge Ge Ge Ge Ge Ge Ge Ge Ga Ge Ge Ge Ge Ge Ge Ge Ge Ge Ge Ge Ge Ge Ge Ge Ge Ge, R3m, ×1, 22.59, +20.0
Ge Ge Ge Ge Ge Ge Ge Ge Ge Ga Ge Ga Ge Ge Ge Ge Ge Ge Ge Ge Ge Ge Ge Ge Ge Ge Ge Ge Ge Ge Ge Ga Ge Ga Ge Ge Ge Ge Ge Ge Ge Ge Ge Ge, R3m, ×1, 22.30, +4.1
Ge Ge Ge Ge Ga Ge Ge Ge Ge Ga Ge Ga Ge Ge Ge Ge Ge Ge Ge Ge Ge Ge Ge Ge Ge Ge Ge Ge Ge Ga Ge Ge Ge Ge Ge Ge Ge Ge Ge Ge Ge Ge Ge Ge, R3m, ×1, 22.37, +16.8
Ge Ge Ge Ge Ge Ge Ge Ge Ge Ga Ge Ga Ge Ge Ge Ge Ge Ge Ge Ge Ge Ge Ge Ge Ge Ga Ge Ge Ge Ge Ge Ge Ge Ga Ge Ge Ge Ge Ge Ge Ge Ge Ge Ge, R3m, ×1, 22.35, +19.7
Ge Ge Ge Ge Ge Ge Ge Ge Ge Ga Ge Ga Ge Ge Ge Ge Ge Ge Ge Ge Ge Ge Ge Ge Ge Ge Ge Ga Ga Ge Ge Ge Ge Ge Ge Ge Ge Ge Ge Ge Ge Ge Ge Ge, R3m, ×1, 22.34, +19.9
Ge Ge Ge Ge Ga Ge Ge Ge Ge Ga Ge Ga Ge Ge Ge Ge Ge Ge Ge Ge Ge Ge Ge Ge Ge Ge Ge Ga Ge Ge Ge Ge Ge Ge Ge Ge Ge Ge Ge Ge Ge Ge Ge Ge, R3m, ×1, 22.35, +18.6
Ge Ge Ge Ge Ge Ge Ge Ge Ge Ga Ge Ga Ge Ge Ge Ge Ge Ge Ge Ge Ge Ge Ge Ge Ge Ge Ga Ge Ge Ge Ge Ge Ge Ga Ge Ge Ge Ge Ge Ge Ge Ge Ge Ge, R3m, ×1, 22.29, +4.9
Ge Ge Ge Ge Ge Ge Ge Ge Ge Ga Ge Ga Ge Ge Ge Ge Ge Ge Ge Ge Ge Ge Ge Ge Ge Ge Ge Ge Ge Ge Ge Ge Ge Ga Ga Ge Ge Ge Ge Ge Ge Ge Ge Ge, R3m, ×1, 22.37, +20.6
Ge Ge Ge Ge Ga Ge Ga Ge Ge Ge Ge Ga Ge Ge Ge Ge Ge Ge Ge Ge Ge Ge Ge Ge Ge Ge Ge Ge Ge Ge Ge Ge Ge Ga Ge Ge Ge Ge Ge Ge Ge Ge Ge Ge, R3m, ×1, 22.32, +18.6
Ge Ge Ge Ge Ge Ge Ga Ge Ge Ga Ge Ga Ge Ge Ge Ge Ge Ge Ge Ge Ge Ge Ge Ge Ge Ge Ge Ge Ga Ge Ge Ge Ge Ge Ge Ge Ge Ge Ge Ge Ge Ge Ge Ge, R3m, ×1, 22.31, +19.1
Ge Ge Ge Ge Ge Ge Ge Ge Ge Ga Ge Ga Ge Ge Ge Ge Ge Ge Ge Ge Ge Ge Ge Ge Ge Ge Ga Ge Ge Ge Ge Ge Ge Ge Ge Ge Ga Ge Ge Ge Ge Ge Ge Ge, R3m, ×1, 22.59, +20.5
Ge Ge Ge Ge Ga Ge Ga Ge Ge Ga Ge Ga Ge Ge Ge Ge Ge Ge Ge Ge Ge Ge Ge Ge Ge Ge Ge Ge Ge Ge Ge Ge Ge Ge Ge Ge Ge Ge Ge Ge Ge Ge Ge Ge, R3m, ×1, 22.45, +21.2
Ge Ge Ge Ge Ga Ge Ge Ge Ge Ge Ge Ga Ge Ge Ge Ge Ge Ge Ge Ge Ge Ge Ge Ge Ge Ge Ga Ge Ga Ge Ge Ge Ge Ge Ge Ge Ge Ge Ge Ge Ge Ge Ge Ge, R3m, ×1, 22.26, +8.3
Ge Ge Ge Ge Ge Ge Ge Ge Ge Ga Ge Ga Ge Ge Ge Ge Ge Ge Ga Ge Ge Ge Ge Ge Ge Ge Ge Ge Ge Ge Ge Ge Ge Ga Ge Ge Ge Ge Ge Ge Ge Ge Ge Ge, R3m, ×1, 22.36, +20.0
Ge Ge Ge Ge Ge Ge Ge Ge Ge Ga Ge Ga Ge Ge Ge Ge Ge Ge Ge Ge Ge Ge Ge Ge Ge Ge Ga Ge Ge Ge Ge Ge Ge Ge Ge Ge Ge Ge Ga Ge Ge Ge Ge Ge, R3m, ×1, 22.39, +20.0
Ge Ge Ge Ge Ge Ge Ge Ge Ge Ge Ge Ga Ge Ge Ge Ge Ge Ge Ge Ge Ge Ge Ge Ge Ge Ge Ga Ge Ge Ge Ge Ga Ge Ga Ge Ge Ge Ge Ge Ge Ge Ge Ge Ge, R3m, ×1, 22.38, +14.7
Ge Ge Ge Ge Ga Ge Ge Ge Ge Ga Ge Ga Ge Ge Ge Ge Ge Ge Ge Ge Ge Ge Ge Ge Ge Ge Ge Ge Ge Ge Ga Ge Ge Ge Ge Ge Ge Ge Ge Ge Ge Ge Ge Ge, R3m, ×1, 22.44, +21.6
Ge Ge Ge Ge Ge Ge Ge Ge Ge Ga Ge Ga Ga Ge Ge Ge Ge Ge Ge Ge Ge Ge Ge Ge Ge Ge Ge Ge Ge Ge Ge Ge Ge Ga Ge Ge Ge Ge Ge Ge Ge Ge Ge Ge, R3m, ×1, 22.36, +19.7
Ge Ge Ge Ge Ge Ge Ge Ge Ge Ge Ge Ga Ge Ge Ge Ge Ge Ge Ge Ge Ge Ge Ge Ge Ge Ge Ga Ge Ga Ge Ge Ge Ge Ga Ge Ge Ge Ge Ge Ge Ge Ge Ge Ge, R3m, ×1, 22.36, +15.2
Ge Ge Ge Ge Ge Ge Ge Ge Ge Ge Ge Ga Ge Ge Ge Ge Ge Ge Ge Ge Ge Ge Ge Ge Ge Ge Ge Ge Ge Ge Ga Ga Ge Ga Ge Ge Ge Ge Ge Ge Ge Ge Ge Ge, R3m, ×1, 22.40, +21.6
Ge Ge Ge Ge Ga Ge Ge Ge Ge Ge Ge Ga Ge Ge Ge Ge Ge Ge Ge Ge Ge Ge Ge Ge Ge Ge Ga Ge Ge Ge Ge Ge Ge Ga Ge Ge Ge Ge Ge Ge Ge Ge Ge Ge, R3m, ×1, 22.28, +6.1
Ge Ge Ge Ge Ge Ge Ga Ge Ge Ga Ge Ga Ge Ge Ge Ge Ge Ge Ge Ge Ge Ge Ge Ge Ge Ge Ge Ge Ge Ge Ge Ge Ge Ga Ge Ge Ge Ge Ge Ge Ge Ge Ge Ge, R3m, ×1, 22.32, +13.4
Ge Ge Ge Ge Ge Ge Ge Ga Ge Ga Ge Ga Ge Ge Ge Ge Ge Ge Ge Ge Ge Ge Ge Ge Ge Ge Ge Ge Ge Ge Ge Ge Ge Ga Ge Ge Ge Ge Ge Ge Ge Ge Ge Ge, R3m, ×1, 22.37, +19.0
Ge Ge Ge Ge Ge Ge Ge Ge Ge Ga Ge Ga Ge Ge Ge Ge Ge Ge Ge Ge Ge Ge Ge Ge Ge Ge Ga Ge Ga Ge Ge Ge Ge Ge Ge Ge Ge Ge Ge Ge Ge Ge Ge Ge, R3m, ×1, 22.27, +7.0
Ge Ge Ge Ge Ga Ge Ge Ge Ge Ga Ge Ga Ge Ge Ge Ge Ge Ge Ge Ge Ge Ge Ge Ge Ge Ge Ge Ge Ge Ge Ge Ge Ge Ge Ga Ge Ge Ge Ge Ge Ge Ge Ge Ge, R3m, ×1, 22.35, +20.6
Ge Ge Ge Ge Ge Ge Ge Ge Ge Ga Ge Ga Ge Ge Ge Ge Ge Ge Ge Ge Ga Ge Ge Ge Ge Ge Ge Ge Ge Ge Ge Ge Ge Ga Ge Ge Ge Ge Ge Ge Ge Ge Ge Ge, R3m, ×1, 22.36, +20.2
Ge Ge Ge Ge Ga Ge Ge Ge Ge Ga Ge Ga Ge Ge Ge Ge Ge Ge Ge Ge Ge Ge Ge Ge Ge Ge Ga Ge Ge Ge Ge Ge Ge Ge Ge Ge Ge Ge Ge Ge Ge Ge Ge Ge, R3m, ×1, 22.55, +13.7
Ge Ge Ge Ge Ge Ge Ge Ge Ge Ga Ge Ga Ge Ge Ge Ge Ge Ge Ge Ge Ge Ga Ge Ge Ge Ge Ge Ge Ge Ge Ge Ge Ge Ga Ge Ge Ge Ge Ge Ge Ge Ge Ge Ge, R3m, ×1, 22.36, +20.3
Ge Ge Ge Ge Ge Ge Ga Ge Ge Ge Ge Ga Ge Ge Ge Ge Ge Ge Ge Ge Ge Ge Ge Ge Ge Ge Ge Ge Ge Ge Ge Ga Ge Ga Ge Ge Ge Ge Ge Ge Ge Ge Ge Ge, R3m, ×1, 22.32, +16.4
Ge Ge Ge Ge Ge Ge Ge Ge Ge Ga Ge Ga Ge Ge Ge Ge Ge Ge Ge Ge Ge Ge Ge Ge Ge Ge Ge Ge Ge Ge Ga Ge Ge Ga Ge Ge Ge Ge Ge Ge Ge Ge Ge Ge, R3m, ×1, 22.36, +20.2
Ge Ge Ge Ge Ge Ge Ge Ge Ge Ge Ge Ga Ge Ge Ge Ge Ge Ge Ge Ge Ge Ge Ge Ge Ge Ge Ga Ge Ga Ge Ge Ga Ge Ge Ge Ge Ge Ge Ge Ge Ge Ge Ge Ge, R3m, ×1, 22.36, +20.1
Ge Ge Ge Ge Ge Ge Ga Ge Ge Ga Ge Ge Ge Ge Ge Ge Ga Ge Ge Ge Ge Ge Ge Ge Ge Ge Ga Ge Ge Ge Ge Ge Ge Ge Ge Ge Ge Ge Ge Ge Ge Ge Ge Ge, R3m, ×1, 22.57, +20.9, left the framework
Ge Ge Ge Ge Ge Ge Ge Ge Ga Ga Ge Ga Ge Ge Ge Ge Ge Ge Ge Ge Ge Ge Ge Ge Ge Ge Ge Ge Ge Ge Ge Ge Ge Ga Ge Ge Ge Ge Ge Ge Ge Ge Ge Ge, R3m, ×1, 22.35, +20.2
Ge Ge Ge Ge Ge Ge Ge Ge Ge Ge Ge Ga Ge Ge Ge Ge Ge Ge Ge Ge Ge Ge Ge Ge Ge Ge Ge Ge Ge Ga Ge Ga Ge Ga Ge Ge Ge Ge Ge Ge Ge Ge Ge Ge, R3m, ×1, 22.40, +17.0
Ge Ge Ge Ge Ge Ge Ge Ge Ge Ga Ge Ga Ge Ge Ge Ge Ge Ge Ge Ge Ge Ge Ge Ge Ge Ge Ga Ga Ge Ge Ge Ge Ge Ge Ge Ge Ge Ge Ge Ge Ge Ge Ge Ge, R3m, ×1, 22.37, +21.1
Ge Ge Ge Ge Ge Ge Ga Ge Ge Ga Ge Ge Ge Ge Ga Ge Ge Ge Ge Ge Ge Ge Ge Ge Ge Ge Ga Ge Ge Ge Ge Ge Ge Ge Ge Ge Ge Ge Ge Ge Ge Ge Ge Ge, R3m, ×1, 22.38, +21.6
Ge Ge Ge Ge Ge Ge Ge Ge Ge Ga Ge Ga Ge Ge Ge Ge Ge Ge Ge Ge Ge Ge Ge Ge Ge Ge Ge Ge Ga Ge Ge Ge Ge Ga Ge Ge Ge Ge Ge Ge Ge Ge Ge Ge, R3m, ×1, 22.30, +13.9
Ge Ge Ge Ge Ga Ge Ge Ge Ge Ga Ge Ga Ge Ge Ge Ge Ge Ge Ge Ge Ge Ge Ge Ge Ge Ge Ge Ge Ge Ge Ge Ge Ge Ga Ge Ge Ge Ge Ge Ge Ge Ge Ge Ge, R3m, ×1, 22.32, +13.4
Ge Ge Ge Ge Ge Ge Ga Ge Ge Ga Ge Ga Ge Ge Ge Ge Ge Ge Ge Ge Ge Ge Ge Ge Ge Ge Ga Ge Ge Ge Ge Ge Ge Ge Ge Ge Ge Ge Ge Ge Ge Ge Ge Ge, R3m, ×1, 22.55, +13.8
Ge Ge Ge Ge Ge Ge Ga Ge Ge Ga Ge Ga Ge Ge Ge Ge Ge Ge Ge Ge Ge Ge Ge Ge Ge Ge Ge Ge Ge Ge Ge Ge Ge Ge Ga Ge Ge Ge Ge Ge Ge Ge Ge Ge, R3m, ×1, 22.35, +20.6
Ge Ge Ga Ge Ge Ge Ge Ge Ge Ga Ge Ga Ge Ge Ge Ge Ge Ge Ge Ge Ge Ge Ge Ge Ge Ge Ge Ge Ge Ge Ge Ge Ge Ga Ge Ge Ge Ge Ge Ge Ge Ge Ge Ge, R3m, ×1, 22.36, +20.4
Ge Ge Ge Ge Ga Ge Ge Ge Ge Ge Ge Ga Ge Ge Ge Ge Ge Ge Ge Ge Ge Ge Ge Ge Ge Ge Ga Ge Ge Ge Ge Ge Ge Ge Ga Ge Ge Ge Ge Ge Ge Ge Ge Ge, R3m, ×1, 22.37, +20.3
Ge Ge Ge Ge Ge Ge Ge Ge Ge Ga Ge Ga Ge Ge Ge Ge Ge Ge Ge Ge Ge Ge Ge Ge Ge Ge Ge Ge Ge Ge Ge Ge Ge Ga Ge Ge Ge Ga Ge Ge Ge Ge Ge Ge, R3m, ×1, 22.36, +20.3
Ge Ge Ge Ge Ge Ge Ge Ge Ge Ga Ge Ga Ge Ge Ge Ge Ge Ge Ge Ge Ge Ge Ge Ge Ge Ge Ge Ge Ge Ga Ge Ga Ge Ge Ge Ge Ge Ge Ge Ge Ge Ge Ge Ge, R3m, ×1, 22.44, +20.9
Ge Ge Ge Ge Ge Ge Ga Ge Ge Ga Ge Ge Ge Ge Ge Ge Ge Ge Ge Ge Ge Ge Ge Ge Ge Ge Ge Ge Ge Ge Ge Ge Ge Ga Ge Ge Ge Ge Ge Ge Ge Ga Ge Ge, R3m, ×1, 22.35, +20.9
Ge Ge Ge Ge Ge Ge Ge Ge Ge Ga Ge Ga Ge Ge Ge Ge Ge Ge Ge Ge Ge Ge Ge Ge Ge Ge Ge Ge Ge Ge Ge Ge Ge Ga Ge Ge Ge Ge Ge Ge Ga Ge Ge Ge, R3m, ×1, 22.36, +19.9
Ge Ge Ge Ge Ge Ge Ge Ge Ge Ga Ge Ga Ge Ge Ge Ge Ge Ge Ge Ge Ge Ge Ge Ge Ge Ge Ge Ge Ge Ga Ge Ge Ge Ga Ge Ge Ge Ge Ge Ge Ge Ge Ge Ge, R3m, ×1, 22.34, +15.8
Ge Ge Ge Ge Ge Ge Ge Ge Ge Ge Ge Ga Ge Ge Ge Ge Ge Ge Ge Ge Ge Ge Ge Ge Ge Ge Ge Ge Ga Ge Ge Ga Ge Ga Ge Ge Ge Ge Ge Ge Ge Ge Ge Ge, R3m, ×1, 22.36, +19.0
Ge Ge Ge Ge Ga Ge Ge Ge Ge Ge Ge Ga Ge Ge Ge Ge Ge Ge Ge Ge Ge Ge Ge Ge Ge Ge Ge Ge Ge Ge Ge Ga Ge Ga Ge Ge Ge Ge Ge Ge Ge Ge Ge Ge, R3m, ×1, 22.28, +5.4
Ge Ge Ge Ge Ge Ge Ge Ge Ge Ga Ge Ga Ge Ge Ge Ge Ge Ge Ge Ge Ge Ge Ge Ge Ge Ge Ge Ge Ga Ge Ge Ga Ge Ge Ge Ge Ge Ge Ge Ge Ge Ge Ge Ge, R3m, ×1, 22.28, +9.5
Ge Ge Ge Ge Ga Ge Ge Ge Ge Ga Ge Ga Ge Ge Ge Ge Ge Ge Ge Ge Ge Ge Ge Ge Ge Ge Ge Ge Ge Ge Ge Ga Ge Ge Ge Ge Ge Ge Ge Ge Ge Ge Ge Ge, R3m, ×1, 22.32, +19.0
Ge Ge Ge Ge Ge Ge Ge Ge Ge Ga Ge Ga Ge Ge Ge Ge Ge Ge Ge Ge Ge Ge Ge Ge Ge Ge Ga Ge Ge Ge Ga Ge Ge Ge Ge Ge Ge Ge Ge Ge Ge Ge Ge Ge, R3m, ×1, 22.59, +21.2, left the framework

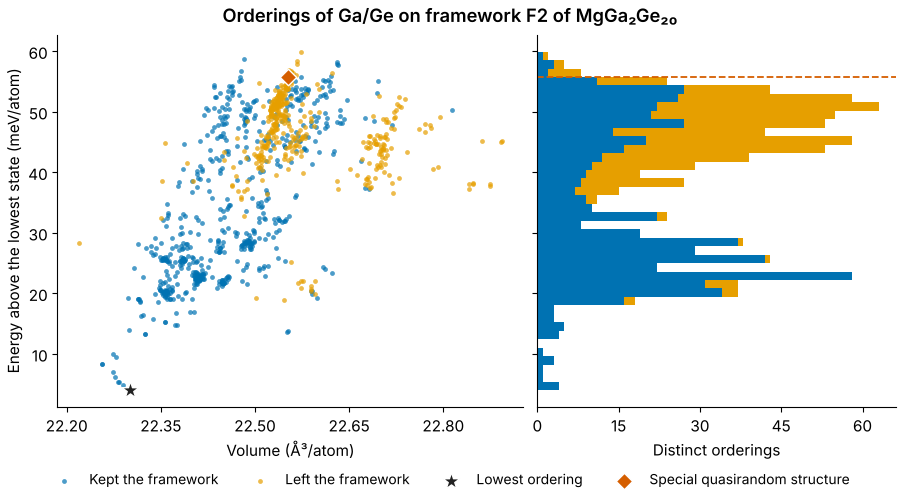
A sample of 972 orderings of Ga/Ge in the 46-atom cell of framework F2, weighted towards low energies, lies from +4.1 to +60.0 meV/atom once relaxed. The special quasirandom structure lies at +55.7. In 374 the atoms left the framework.
